# The melt: density, structure, diffusion, conductivity and viscosity: CsRbAgBrF2, polymorph F1

The nominal charges in CsRbAgBrF2 are Cs +1, Rb +1, Ag +1, Br -1 and F -1.

Classical molecular dynamics of the melt in a learned interatomic potential, with diffusion from mean squared displacements and viscosity from the Green–Kubo relation. A melt has no memory of a polymorph, so this holds for the composition. The box holds 288 atoms for 82 ps, so the melt cannot part into two liquids or lose a gas as a real one might, and diffusion in so small a box is somewhat too slow. The nuclei are classical, and the potential has no explicit electrons.

A box of 288 atoms was melted at 1320 K and drawn out into a cube. Copies were run at 1.05, 1.2 and 1.35 times 840 K, from which a slab of polymorph F1 showed signs of melting beside its melt in the runs on the crystal. The melting point may lie well below that. Each settled for 12 ps and was measured for 20 ps at zero pressure, and then ran for 50 ps at its mean volume with a weak thermostat. The time step was 2 fs.

A run is left out if it swelled to over 2.5 times the volume of the crystal at rest, as when something boils off, or if its volume drifted steadily by over 6% from the first three tenths of the measured stretch to the last three. So is any run hotter than one that swelled.

| T (K) | Volume over the crystal's | Drift (%) | Kept |
| --- | --- | --- | --- |
| 880 | 1.31 ± 0.01 | 1.3 | yes |
| 1010 | 1.38 ± 0.02 | 1.3 | yes |
| 1130 | 1.44 ± 0.02 | 0.7 | yes |

## Density and heat capacity

The enthalpy is measured from the crystal at rest, whose volume is 24.90 Å³ per atom. Errors are from five blocks, and are doubled, since a melt's blocks are correlated. The density is 1.66054 × 74.024/V, where 74.024 is the mean atomic mass.

| T set (K) | T found (K) | Enthalpy (meV/atom) | V (Å³/atom) | Density (g/cm³) |
| --- | --- | --- | --- | --- |
| 880 | 882 | 344.8 ± 5.5 | 32.55 ± 0.35 | 3.776 ± 0.041 |
| 1010 | 1023 | 399.7 ± 5.5 | 34.30 ± 0.46 | 3.584 ± 0.048 |
| 1130 | 1135 | 443.1 ± 5.5 | 35.93 ± 0.43 | 3.422 ± 0.041 |

A melt that is still settling, or boiling, shows a drift. These are successive tenths of each measured stretch, as the enthalpy and V.

| Tenth | 880 K | 1010 K | 1130 K |
| --- | --- | --- | --- |
| 1 | 350.7, 32.93 | 385.0, 33.55 | 434.1, 35.20 |
| 2 | 337.1, 32.24 | 394.4, 33.63 | 442.3, 35.33 |
| 3 | 332.0, 32.11 | 409.1, 34.40 | 454.5, 36.33 |
| 4 | 343.1, 31.78 | 393.0, 34.49 | 447.2, 36.88 |
| 5 | 352.9, 32.17 | 394.5, 34.84 | 442.1, 35.64 |
| 6 | 345.0, 32.87 | 402.6, 34.39 | 447.3, 36.20 |
| 7 | 335.6, 32.86 | 405.3, 34.71 | 447.2, 36.07 |
| 8 | 345.8, 32.50 | 401.9, 35.02 | 445.1, 36.08 |
| 9 | 349.0, 33.06 | 410.2, 34.40 | 435.0, 35.29 |
| 10 | 356.5, 33.01 | 400.6, 33.51 | 436.2, 36.24 |

A straight line's slope is Σ (T − T̄) y / Σ (T − T̄)², with the temperatures found, and its error is from the points' errors or their scatter, whichever is larger. With y = ln V the expansion is 12.50/32145 = 389 ± 64 × 10⁻⁶/K, and with y the enthalpy the heat capacity is 12495/32145 = 0.3887 meV/K per atom, or 4.51 ± 0.36 k.

## Structure

g(r) is the density of one element's atoms at a distance r from another's, over their mean density. It was gathered in steps of 0.05 Å, and is printed in steps of 0.1 Å from the first that isn't empty.

At 880 K:

| r (Å) | F–F | F–Br | F–Rb | F–Ag | F–Cs | Br–Br | Br–Rb | Br–Ag | Br–Cs | Rb–Rb | Rb–Ag | Rb–Cs | Ag–Ag | Ag–Cs | Cs–Cs |
| --- | --- | --- | --- | --- | --- | --- | --- | --- | --- | --- | --- | --- | --- | --- | --- |
| 1.85 | 0 | 0 | 0 | 0.02 | 0 | 0 | 0 | 0 | 0 | 0 | 0 | 0 | 0 | 0 | 0 |
| 1.95 | 0 | 0 | 0 | 0.53 | 0 | 0 | 0 | 0 | 0 | 0 | 0 | 0 | 0 | 0 | 0 |
| 2.05 | 0 | 0 | 0 | 2.75 | 0 | 0 | 0 | 0 | 0 | 0 | 0 | 0 | 0 | 0 | 0 |
| 2.15 | 0 | 0 | 0.01 | 5.14 | 0 | 0 | 0 | 0 | 0 | 0 | 0 | 0 | 0 | 0 | 0 |
| 2.25 | 0 | 0 | 0.20 | 4.76 | 0.02 | 0 | 0 | 0.21 | 0 | 0 | 0 | 0 | 0 | 0 | 0 |
| 2.35 | 0 | 0 | 1.25 | 3.29 | 0.11 | 0 | 0 | 1.75 | 0 | 0 | 0 | 0 | 0 | 0 | 0 |
| 2.45 | 0.01 | 0 | 3.19 | 2.19 | 0.71 | 0 | 0 | 5.75 | 0 | 0 | 0 | 0 | 0.04 | 0 | 0 |
| 2.55 | 0.04 | 0 | 5.02 | 1.48 | 1.87 | 0 | 0 | 8.06 | 0 | 0 | 0 | 0 | 0.34 | 0 | 0 |
| 2.65 | 0.08 | 0 | 5.74 | 1.00 | 3.47 | 0 | 0 | 7.76 | 0 | 0 | 0 | 0 | 0.89 | 0 | 0 |
| 2.75 | 0.17 | 0.01 | 5.11 | 0.67 | 4.27 | 0 | 0 | 5.52 | 0 | 0 | 0 | 0 | 1.31 | 0 | 0 |
| 2.85 | 0.29 | 0.03 | 3.98 | 0.53 | 4.30 | 0 | 0.05 | 4.05 | 0 | 0 | 0.05 | 0 | 1.74 | 0.02 | 0 |
| 2.95 | 0.48 | 0.10 | 3.07 | 0.42 | 3.78 | 0 | 0.23 | 2.77 | 0.02 | 0.02 | 0.13 | 0 | 2.06 | 0.07 | 0 |
| 3.05 | 0.66 | 0.15 | 2.28 | 0.40 | 3.10 | 0.01 | 0.61 | 1.89 | 0.12 | 0.13 | 0.29 | 0 | 1.93 | 0.19 | 0 |
| 3.15 | 0.86 | 0.27 | 1.71 | 0.27 | 2.45 | 0.04 | 1.31 | 1.44 | 0.43 | 0.20 | 0.53 | 0.04 | 2.03 | 0.33 | 0 |
| 3.25 | 1.12 | 0.42 | 1.25 | 0.31 | 1.91 | 0.05 | 1.70 | 1.17 | 0.96 | 0.44 | 0.82 | 0.11 | 2.00 | 0.48 | 0.02 |
| 3.35 | 1.24 | 0.58 | 0.94 | 0.32 | 1.54 | 0.20 | 2.01 | 0.98 | 1.44 | 0.76 | 0.98 | 0.32 | 1.72 | 0.80 | 0.09 |
| 3.45 | 1.42 | 0.78 | 0.80 | 0.31 | 1.18 | 0.33 | 1.99 | 0.83 | 1.97 | 1.06 | 1.14 | 0.55 | 1.63 | 0.97 | 0.26 |
| 3.55 | 1.48 | 0.93 | 0.68 | 0.32 | 0.93 | 0.57 | 1.90 | 0.70 | 2.09 | 1.33 | 1.40 | 0.79 | 1.50 | 1.33 | 0.55 |
| 3.65 | 1.70 | 1.07 | 0.56 | 0.35 | 0.85 | 0.88 | 1.71 | 0.72 | 2.27 | 1.60 | 1.55 | 1.10 | 1.55 | 1.44 | 0.76 |
| 3.75 | 1.63 | 1.17 | 0.49 | 0.31 | 0.63 | 1.30 | 1.64 | 0.68 | 2.03 | 1.87 | 1.49 | 1.35 | 1.40 | 1.50 | 1.03 |
| 3.85 | 1.63 | 1.27 | 0.53 | 0.39 | 0.61 | 1.26 | 1.41 | 0.62 | 1.98 | 2.02 | 1.53 | 1.58 | 1.25 | 1.53 | 1.38 |
| 3.95 | 1.69 | 1.40 | 0.42 | 0.43 | 0.58 | 1.74 | 1.14 | 0.62 | 1.65 | 1.96 | 1.62 | 1.70 | 1.20 | 1.61 | 1.45 |
| 4.05 | 1.57 | 1.42 | 0.45 | 0.43 | 0.55 | 1.84 | 1.05 | 0.62 | 1.56 | 2.18 | 1.40 | 1.91 | 1.19 | 1.65 | 1.68 |
| 4.15 | 1.58 | 1.49 | 0.44 | 0.48 | 0.49 | 1.86 | 0.90 | 0.58 | 1.26 | 1.96 | 1.37 | 1.92 | 1.11 | 1.53 | 1.83 |
| 4.25 | 1.49 | 1.53 | 0.44 | 0.55 | 0.50 | 1.97 | 0.83 | 0.70 | 1.23 | 1.94 | 1.35 | 1.88 | 0.97 | 1.48 | 1.72 |
| 4.35 | 1.35 | 1.54 | 0.48 | 0.55 | 0.49 | 2.07 | 0.76 | 0.69 | 1.05 | 1.83 | 1.21 | 1.76 | 1.08 | 1.45 | 1.89 |
| 4.45 | 1.23 | 1.53 | 0.48 | 0.67 | 0.49 | 2.07 | 0.74 | 0.61 | 0.91 | 1.74 | 1.18 | 1.75 | 1.04 | 1.37 | 1.73 |
| 4.55 | 1.18 | 1.40 | 0.52 | 0.72 | 0.51 | 2.08 | 0.67 | 0.62 | 0.85 | 1.49 | 1.19 | 1.60 | 0.93 | 1.27 | 1.75 |
| 4.65 | 1.14 | 1.28 | 0.53 | 0.82 | 0.52 | 1.88 | 0.70 | 0.72 | 0.86 | 1.49 | 1.10 | 1.54 | 0.95 | 1.19 | 1.57 |
| 4.75 | 1.09 | 1.16 | 0.60 | 0.83 | 0.55 | 1.92 | 0.65 | 0.72 | 0.80 | 1.33 | 1.04 | 1.48 | 0.89 | 1.20 | 1.54 |
| 4.85 | 1.06 | 1.09 | 0.63 | 0.92 | 0.56 | 1.79 | 0.61 | 0.72 | 0.73 | 1.33 | 0.97 | 1.36 | 0.82 | 1.07 | 1.50 |
| 4.95 | 1.03 | 0.97 | 0.69 | 0.96 | 0.60 | 1.58 | 0.68 | 0.79 | 0.68 | 1.25 | 0.87 | 1.22 | 0.76 | 1.11 | 1.38 |
| 5.05 | 1.03 | 0.96 | 0.77 | 1.05 | 0.65 | 1.40 | 0.66 | 0.85 | 0.66 | 1.27 | 0.90 | 1.21 | 0.89 | 0.98 | 1.34 |
| 5.15 | 1.03 | 0.91 | 0.85 | 1.16 | 0.74 | 1.23 | 0.67 | 0.93 | 0.69 | 1.07 | 0.79 | 1.07 | 0.85 | 0.94 | 1.15 |
| 5.25 | 1.01 | 0.85 | 0.95 | 1.12 | 0.79 | 1.03 | 0.72 | 0.96 | 0.70 | 1.01 | 0.84 | 0.96 | 0.78 | 0.92 | 1.14 |
| 5.35 | 1.04 | 0.86 | 1.00 | 1.21 | 0.87 | 0.87 | 0.72 | 0.98 | 0.70 | 1.02 | 0.79 | 0.93 | 0.80 | 0.91 | 1.10 |
| 5.45 | 1.00 | 0.85 | 1.08 | 1.19 | 0.92 | 0.84 | 0.76 | 1.03 | 0.76 | 0.92 | 0.83 | 0.94 | 0.79 | 0.86 | 0.97 |
| 5.55 | 0.91 | 0.87 | 1.15 | 1.26 | 0.98 | 0.78 | 0.78 | 1.06 | 0.71 | 0.82 | 0.78 | 0.87 | 0.77 | 0.91 | 0.96 |
| 5.65 | 0.91 | 0.89 | 1.20 | 1.25 | 1.08 | 0.72 | 0.86 | 1.10 | 0.79 | 0.80 | 0.86 | 0.87 | 0.79 | 0.87 | 0.84 |
| 5.75 | 0.86 | 0.90 | 1.23 | 1.25 | 1.12 | 0.72 | 0.92 | 1.09 | 0.83 | 0.79 | 0.85 | 0.81 | 0.75 | 0.90 | 0.86 |
| 5.85 | 0.84 | 0.90 | 1.26 | 1.20 | 1.17 | 0.68 | 0.97 | 1.11 | 0.92 | 0.77 | 0.82 | 0.77 | 0.74 | 0.97 | 0.85 |
| 5.95 | 0.83 | 0.91 | 1.29 | 1.19 | 1.22 | 0.68 | 0.96 | 1.12 | 0.94 | 0.76 | 0.87 | 0.77 | 0.80 | 0.92 | 0.75 |

At 1010 K:

| r (Å) | F–F | F–Br | F–Rb | F–Ag | F–Cs | Br–Br | Br–Rb | Br–Ag | Br–Cs | Rb–Rb | Rb–Ag | Rb–Cs | Ag–Ag | Ag–Cs | Cs–Cs |
| --- | --- | --- | --- | --- | --- | --- | --- | --- | --- | --- | --- | --- | --- | --- | --- |
| 1.85 | 0 | 0 | 0 | 0.08 | 0 | 0 | 0 | 0 | 0 | 0 | 0 | 0 | 0 | 0 | 0 |
| 1.95 | 0 | 0 | 0 | 0.80 | 0 | 0 | 0 | 0 | 0 | 0 | 0 | 0 | 0 | 0 | 0 |
| 2.05 | 0 | 0 | 0 | 3.24 | 0 | 0 | 0 | 0 | 0 | 0 | 0 | 0 | 0 | 0 | 0 |
| 2.15 | 0 | 0 | 0.03 | 5.13 | 0 | 0 | 0 | 0 | 0 | 0 | 0 | 0 | 0 | 0 | 0 |
| 2.25 | 0 | 0 | 0.32 | 4.84 | 0.04 | 0 | 0 | 0.24 | 0 | 0 | 0 | 0 | 0 | 0 | 0 |
| 2.35 | 0 | 0 | 1.44 | 3.61 | 0.22 | 0 | 0 | 2.20 | 0 | 0 | 0 | 0 | 0 | 0 | 0 |
| 2.45 | 0.01 | 0 | 3.31 | 2.33 | 0.98 | 0 | 0 | 5.93 | 0 | 0 | 0 | 0 | 0.08 | 0 | 0 |
| 2.55 | 0.06 | 0 | 4.97 | 1.45 | 2.18 | 0 | 0 | 7.66 | 0 | 0 | 0 | 0 | 0.33 | 0 | 0 |
| 2.65 | 0.09 | 0.01 | 5.24 | 0.96 | 3.55 | 0 | 0 | 7.35 | 0 | 0 | 0.01 | 0 | 0.71 | 0 | 0 |
| 2.75 | 0.17 | 0.02 | 4.85 | 0.72 | 3.98 | 0 | 0.01 | 5.45 | 0 | 0 | 0.01 | 0 | 1.40 | 0.02 | 0 |
| 2.85 | 0.31 | 0.04 | 3.84 | 0.62 | 4.15 | 0.01 | 0.07 | 3.62 | 0 | 0 | 0.08 | 0 | 1.79 | 0.03 | 0 |
| 2.95 | 0.47 | 0.11 | 2.93 | 0.45 | 3.54 | 0.01 | 0.30 | 2.70 | 0.03 | 0.03 | 0.19 | 0 | 1.67 | 0.10 | 0 |
| 3.05 | 0.65 | 0.24 | 2.22 | 0.43 | 2.94 | 0 | 0.84 | 1.91 | 0.18 | 0.10 | 0.37 | 0.03 | 1.91 | 0.23 | 0.01 |
| 3.15 | 0.81 | 0.28 | 1.66 | 0.33 | 2.32 | 0.05 | 1.31 | 1.53 | 0.49 | 0.26 | 0.55 | 0.08 | 1.88 | 0.33 | 0.01 |
| 3.25 | 1.06 | 0.43 | 1.20 | 0.31 | 1.84 | 0.10 | 1.83 | 1.24 | 1.03 | 0.35 | 0.85 | 0.14 | 1.91 | 0.57 | 0.02 |
| 3.35 | 1.19 | 0.55 | 0.98 | 0.38 | 1.52 | 0.22 | 2.05 | 0.99 | 1.64 | 0.66 | 1.08 | 0.31 | 1.82 | 0.80 | 0.12 |
| 3.45 | 1.35 | 0.75 | 0.80 | 0.36 | 1.18 | 0.42 | 2.09 | 0.85 | 1.89 | 0.88 | 1.18 | 0.53 | 1.57 | 1.02 | 0.25 |
| 3.55 | 1.41 | 0.98 | 0.68 | 0.34 | 0.98 | 0.64 | 2.08 | 0.70 | 2.12 | 1.03 | 1.39 | 0.81 | 1.73 | 1.13 | 0.33 |
| 3.65 | 1.47 | 1.08 | 0.60 | 0.36 | 0.79 | 0.73 | 1.85 | 0.77 | 2.30 | 1.38 | 1.42 | 1.14 | 1.44 | 1.32 | 0.75 |
| 3.75 | 1.59 | 1.15 | 0.57 | 0.39 | 0.76 | 1.00 | 1.56 | 0.73 | 2.00 | 1.34 | 1.56 | 1.24 | 1.38 | 1.45 | 0.94 |
| 3.85 | 1.58 | 1.24 | 0.48 | 0.40 | 0.63 | 1.38 | 1.41 | 0.62 | 1.74 | 1.77 | 1.60 | 1.47 | 1.21 | 1.58 | 1.24 |
| 3.95 | 1.63 | 1.37 | 0.48 | 0.44 | 0.60 | 1.62 | 1.25 | 0.64 | 1.60 | 1.91 | 1.52 | 1.61 | 1.31 | 1.56 | 1.51 |
| 4.05 | 1.53 | 1.42 | 0.47 | 0.45 | 0.57 | 1.63 | 1.16 | 0.64 | 1.39 | 1.81 | 1.61 | 1.69 | 1.29 | 1.43 | 1.58 |
| 4.15 | 1.49 | 1.46 | 0.43 | 0.53 | 0.58 | 1.85 | 1.00 | 0.65 | 1.33 | 1.76 | 1.45 | 1.75 | 1.24 | 1.43 | 1.68 |
| 4.25 | 1.40 | 1.58 | 0.47 | 0.55 | 0.56 | 1.80 | 0.89 | 0.65 | 1.05 | 1.78 | 1.41 | 1.76 | 1.11 | 1.53 | 1.62 |
| 4.35 | 1.36 | 1.51 | 0.49 | 0.60 | 0.51 | 1.89 | 0.86 | 0.65 | 1.02 | 1.96 | 1.47 | 1.74 | 1.05 | 1.35 | 1.73 |
| 4.45 | 1.28 | 1.47 | 0.50 | 0.66 | 0.51 | 2.06 | 0.78 | 0.73 | 0.89 | 1.57 | 1.24 | 1.72 | 0.92 | 1.30 | 1.69 |
| 4.55 | 1.18 | 1.41 | 0.55 | 0.71 | 0.51 | 1.96 | 0.73 | 0.73 | 0.83 | 1.55 | 1.19 | 1.61 | 0.98 | 1.25 | 1.77 |
| 4.65 | 1.12 | 1.28 | 0.56 | 0.78 | 0.55 | 1.99 | 0.72 | 0.76 | 0.82 | 1.47 | 1.16 | 1.57 | 0.88 | 1.13 | 1.50 |
| 4.75 | 1.11 | 1.23 | 0.59 | 0.83 | 0.59 | 1.75 | 0.75 | 0.77 | 0.72 | 1.40 | 1.21 | 1.58 | 0.92 | 1.22 | 1.40 |
| 4.85 | 1.07 | 1.13 | 0.62 | 0.91 | 0.60 | 1.72 | 0.72 | 0.78 | 0.71 | 1.19 | 1.10 | 1.42 | 0.88 | 1.08 | 1.42 |
| 4.95 | 1.01 | 1.04 | 0.68 | 1.02 | 0.65 | 1.55 | 0.73 | 0.87 | 0.72 | 1.16 | 0.99 | 1.37 | 0.91 | 1.08 | 1.44 |
| 5.05 | 1.05 | 1.02 | 0.74 | 0.97 | 0.69 | 1.50 | 0.72 | 0.84 | 0.66 | 1.07 | 0.96 | 1.25 | 0.83 | 0.96 | 1.22 |
| 5.15 | 1.05 | 0.95 | 0.81 | 1.06 | 0.75 | 1.23 | 0.70 | 0.91 | 0.72 | 1.09 | 0.87 | 1.18 | 0.81 | 0.94 | 1.23 |
| 5.25 | 1.01 | 0.90 | 0.90 | 1.10 | 0.80 | 1.14 | 0.74 | 0.92 | 0.69 | 1.03 | 0.89 | 1.13 | 0.84 | 0.82 | 1.11 |
| 5.35 | 1.01 | 0.93 | 0.95 | 1.19 | 0.88 | 0.91 | 0.73 | 1.04 | 0.69 | 0.90 | 0.88 | 1.08 | 0.84 | 0.92 | 1.14 |
| 5.45 | 0.94 | 0.93 | 1.04 | 1.24 | 0.92 | 0.92 | 0.78 | 1.06 | 0.71 | 0.86 | 0.79 | 0.98 | 0.87 | 0.86 | 1.00 |
| 5.55 | 0.92 | 0.93 | 1.09 | 1.21 | 0.99 | 0.85 | 0.83 | 1.04 | 0.76 | 0.78 | 0.87 | 0.93 | 0.86 | 0.89 | 1.05 |
| 5.65 | 0.89 | 0.94 | 1.14 | 1.22 | 1.04 | 0.84 | 0.92 | 1.03 | 0.80 | 0.78 | 0.93 | 0.94 | 0.86 | 0.82 | 0.91 |
| 5.75 | 0.85 | 0.92 | 1.15 | 1.22 | 1.07 | 0.65 | 0.92 | 1.14 | 0.85 | 0.75 | 0.84 | 0.86 | 0.81 | 0.86 | 0.95 |
| 5.85 | 0.82 | 0.95 | 1.21 | 1.22 | 1.12 | 0.72 | 0.97 | 1.11 | 0.85 | 0.70 | 0.87 | 0.85 | 0.85 | 0.83 | 0.83 |
| 5.95 | 0.85 | 0.98 | 1.22 | 1.24 | 1.15 | 0.68 | 1.03 | 1.08 | 0.90 | 0.72 | 0.83 | 0.81 | 0.92 | 0.87 | 0.86 |

At 1130 K:

| r (Å) | F–F | F–Br | F–Rb | F–Ag | F–Cs | Br–Br | Br–Rb | Br–Ag | Br–Cs | Rb–Rb | Rb–Ag | Rb–Cs | Ag–Ag | Ag–Cs | Cs–Cs |
| --- | --- | --- | --- | --- | --- | --- | --- | --- | --- | --- | --- | --- | --- | --- | --- |
| 1.85 | 0 | 0 | 0 | 0.07 | 0 | 0 | 0 | 0 | 0 | 0 | 0 | 0 | 0 | 0 | 0 |
| 1.95 | 0 | 0 | 0 | 1.10 | 0 | 0 | 0 | 0 | 0 | 0 | 0 | 0 | 0 | 0 | 0 |
| 2.05 | 0 | 0 | 0 | 3.42 | 0 | 0 | 0 | 0 | 0 | 0 | 0 | 0 | 0 | 0 | 0 |
| 2.15 | 0 | 0 | 0.05 | 5.17 | 0 | 0 | 0 | 0.01 | 0 | 0 | 0 | 0 | 0 | 0 | 0 |
| 2.25 | 0 | 0 | 0.45 | 4.68 | 0.04 | 0 | 0 | 0.41 | 0 | 0 | 0 | 0 | 0 | 0 | 0 |
| 2.35 | 0 | 0 | 1.78 | 3.16 | 0.36 | 0 | 0 | 2.89 | 0 | 0 | 0 | 0 | 0 | 0 | 0 |
| 2.45 | 0.04 | 0 | 3.66 | 1.96 | 1.26 | 0 | 0 | 6.20 | 0 | 0 | 0 | 0 | 0.06 | 0 | 0 |
| 2.55 | 0.05 | 0 | 4.90 | 1.46 | 2.44 | 0 | 0 | 8.58 | 0 | 0 | 0 | 0 | 0.27 | 0 | 0 |
| 2.65 | 0.10 | 0.01 | 5.51 | 0.94 | 3.66 | 0 | 0 | 6.90 | 0 | 0 | 0 | 0 | 0.90 | 0 | 0 |
| 2.75 | 0.17 | 0.02 | 4.76 | 0.64 | 4.23 | 0 | 0.02 | 5.59 | 0 | 0 | 0.03 | 0 | 1.29 | 0.01 | 0 |
| 2.85 | 0.30 | 0.07 | 3.85 | 0.53 | 3.98 | 0 | 0.11 | 3.73 | 0.01 | 0.02 | 0.07 | 0 | 1.78 | 0.03 | 0 |
| 2.95 | 0.47 | 0.13 | 3.00 | 0.39 | 3.44 | 0 | 0.36 | 2.62 | 0.05 | 0.09 | 0.19 | 0 | 1.65 | 0.08 | 0 |
| 3.05 | 0.67 | 0.18 | 2.24 | 0.35 | 2.85 | 0.02 | 0.77 | 1.98 | 0.24 | 0.07 | 0.38 | 0.01 | 1.80 | 0.24 | 0 |
| 3.15 | 0.92 | 0.31 | 1.70 | 0.33 | 2.22 | 0.06 | 1.27 | 1.35 | 0.54 | 0.26 | 0.56 | 0.07 | 1.98 | 0.33 | 0.01 |
| 3.25 | 0.97 | 0.42 | 1.39 | 0.36 | 1.72 | 0.10 | 1.62 | 1.31 | 1.05 | 0.51 | 0.86 | 0.18 | 1.63 | 0.49 | 0.03 |
| 3.35 | 1.24 | 0.55 | 1.07 | 0.33 | 1.39 | 0.26 | 1.84 | 1.07 | 1.51 | 0.72 | 1.05 | 0.39 | 1.68 | 0.75 | 0.11 |
| 3.45 | 1.36 | 0.70 | 0.84 | 0.34 | 1.23 | 0.36 | 1.75 | 0.90 | 1.90 | 0.75 | 1.13 | 0.54 | 1.57 | 0.91 | 0.25 |
| 3.55 | 1.42 | 0.81 | 0.74 | 0.35 | 1.01 | 0.56 | 1.90 | 0.80 | 2.02 | 1.09 | 1.37 | 0.88 | 1.56 | 1.06 | 0.54 |
| 3.65 | 1.49 | 1.01 | 0.65 | 0.35 | 0.83 | 0.89 | 1.61 | 0.71 | 1.93 | 1.29 | 1.44 | 0.93 | 1.38 | 1.25 | 0.65 |
| 3.75 | 1.48 | 1.02 | 0.63 | 0.37 | 0.71 | 1.23 | 1.47 | 0.74 | 1.98 | 1.53 | 1.53 | 1.23 | 1.31 | 1.32 | 0.89 |
| 3.85 | 1.60 | 1.18 | 0.55 | 0.42 | 0.69 | 1.27 | 1.27 | 0.64 | 1.66 | 1.52 | 1.58 | 1.39 | 1.36 | 1.44 | 1.20 |
| 3.95 | 1.55 | 1.24 | 0.52 | 0.41 | 0.59 | 1.34 | 1.13 | 0.65 | 1.56 | 1.71 | 1.56 | 1.67 | 1.27 | 1.38 | 1.23 |
| 4.05 | 1.58 | 1.26 | 0.54 | 0.44 | 0.54 | 1.71 | 1.04 | 0.63 | 1.40 | 1.73 | 1.53 | 1.74 | 1.15 | 1.46 | 1.42 |
| 4.15 | 1.56 | 1.36 | 0.51 | 0.53 | 0.54 | 1.71 | 0.89 | 0.68 | 1.25 | 1.82 | 1.51 | 1.75 | 0.99 | 1.43 | 1.62 |
| 4.25 | 1.48 | 1.44 | 0.54 | 0.58 | 0.49 | 1.79 | 0.84 | 0.69 | 1.11 | 1.80 | 1.38 | 1.79 | 1.08 | 1.44 | 1.63 |
| 4.35 | 1.44 | 1.47 | 0.53 | 0.64 | 0.53 | 2.13 | 0.81 | 0.70 | 1.07 | 1.62 | 1.37 | 1.71 | 1.02 | 1.35 | 1.65 |
| 4.45 | 1.35 | 1.41 | 0.53 | 0.66 | 0.55 | 1.91 | 0.79 | 0.69 | 0.97 | 1.78 | 1.34 | 1.69 | 0.93 | 1.29 | 1.68 |
| 4.55 | 1.25 | 1.39 | 0.58 | 0.72 | 0.58 | 2.07 | 0.73 | 0.73 | 0.92 | 1.50 | 1.31 | 1.66 | 0.90 | 1.28 | 1.68 |
| 4.65 | 1.26 | 1.26 | 0.60 | 0.74 | 0.58 | 1.89 | 0.74 | 0.75 | 0.92 | 1.56 | 1.18 | 1.60 | 0.94 | 1.22 | 1.48 |
| 4.75 | 1.14 | 1.18 | 0.67 | 0.85 | 0.58 | 2.04 | 0.68 | 0.71 | 0.80 | 1.49 | 1.14 | 1.53 | 0.83 | 1.17 | 1.40 |
| 4.85 | 1.13 | 1.11 | 0.69 | 0.87 | 0.58 | 1.87 | 0.64 | 0.78 | 0.81 | 1.41 | 1.06 | 1.50 | 0.81 | 1.14 | 1.47 |
| 4.95 | 1.10 | 1.05 | 0.74 | 0.95 | 0.65 | 1.72 | 0.75 | 0.80 | 0.81 | 1.33 | 1.00 | 1.35 | 0.79 | 1.10 | 1.37 |
| 5.05 | 1.09 | 0.98 | 0.79 | 1.05 | 0.71 | 1.58 | 0.73 | 0.85 | 0.76 | 1.23 | 0.95 | 1.31 | 0.78 | 1.03 | 1.37 |
| 5.15 | 1.08 | 0.97 | 0.84 | 1.06 | 0.77 | 1.35 | 0.74 | 0.83 | 0.76 | 1.14 | 0.94 | 1.17 | 0.75 | 1.02 | 1.23 |
| 5.25 | 1.05 | 0.90 | 0.91 | 1.11 | 0.82 | 1.07 | 0.75 | 0.92 | 0.73 | 1.07 | 0.92 | 1.14 | 0.84 | 0.94 | 1.23 |
| 5.35 | 1.06 | 0.90 | 1.01 | 1.08 | 0.84 | 0.97 | 0.78 | 0.90 | 0.80 | 1.00 | 0.83 | 1.08 | 0.81 | 0.93 | 1.14 |
| 5.45 | 0.98 | 0.90 | 1.05 | 1.16 | 0.94 | 0.87 | 0.81 | 1.00 | 0.79 | 0.98 | 0.85 | 0.99 | 0.82 | 0.94 | 1.06 |
| 5.55 | 0.94 | 0.88 | 1.09 | 1.19 | 0.93 | 0.79 | 0.80 | 1.00 | 0.80 | 0.93 | 0.89 | 0.94 | 0.74 | 0.95 | 1.07 |
| 5.65 | 0.95 | 0.94 | 1.11 | 1.24 | 1.05 | 0.74 | 0.88 | 1.01 | 0.80 | 0.77 | 0.88 | 0.89 | 0.80 | 0.95 | 0.91 |
| 5.75 | 0.87 | 0.93 | 1.17 | 1.23 | 1.10 | 0.81 | 0.92 | 1.06 | 0.82 | 0.78 | 0.85 | 0.86 | 0.79 | 0.95 | 0.97 |
| 5.85 | 0.84 | 0.91 | 1.20 | 1.23 | 1.11 | 0.80 | 0.97 | 1.04 | 0.89 | 0.79 | 0.89 | 0.80 | 0.77 | 0.93 | 0.92 |
| 5.95 | 0.84 | 0.94 | 1.19 | 1.23 | 1.16 | 0.80 | 1.00 | 1.05 | 0.97 | 0.78 | 0.88 | 0.80 | 0.75 | 0.96 | 0.79 |

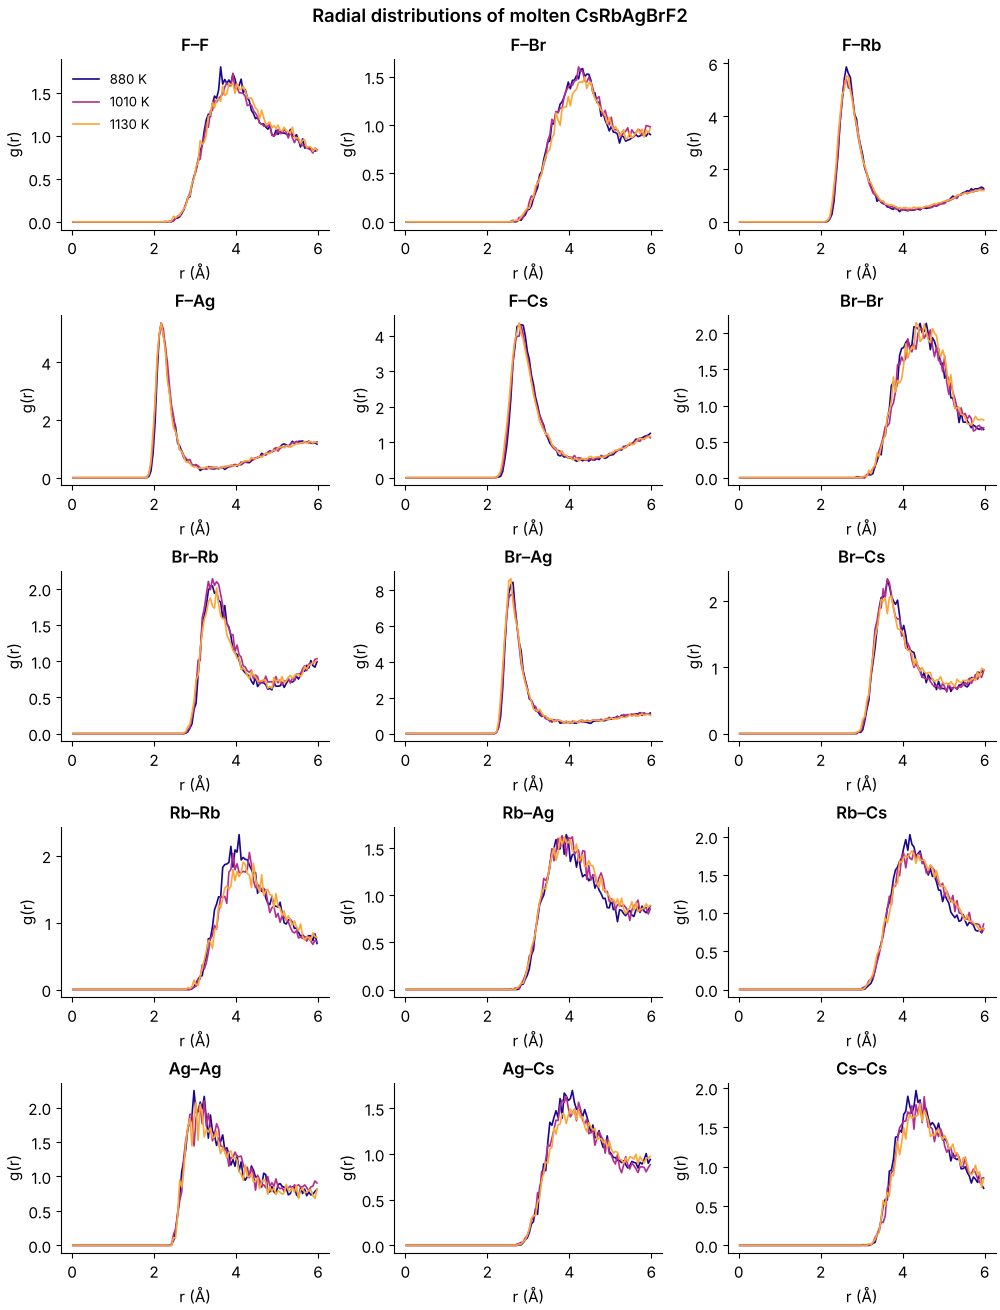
The radial distribution of each pair of elements in molten CsRbAgBrF2, at 880, 1010 and 1130 K.

The number of neighbours is the integral of 4πr²ρ g(r) out to the minimum after the first peak, on the finer steps. A peak under 0.8 doesn't count, and a pair is left out unless g(r), smoothed, then falls to under 1 and under 0.6 of the peak within the range gathered.

| T (K) | Pair | Peak (Å) | Height | Minimum (Å) | Of the second round the first | Of the first round the second |
| --- | --- | --- | --- | --- | --- | --- |
| 880 | F–Br | 4.33 | 1.6 | 5.45 | 3.13 | 6.25 |
| 1010 | F–Br | 4.23 | 1.6 | 5.30 | 2.78 | 5.57 |
| 880 | F–Rb | 2.62 | 5.9 | 4.15 | 2.04 | 4.09 |
| 1010 | F–Rb | 2.62 | 5.4 | 4.15 | 1.91 | 3.82 |
| 1130 | F–Rb | 2.62 | 5.5 | 4.20 | 1.94 | 3.89 |
| 880 | F–Ag | 2.18 | 5.4 | 3.20 | 0.83 | 1.66 |
| 1010 | F–Ag | 2.18 | 5.4 | 3.25 | 0.85 | 1.69 |
| 1130 | F–Ag | 2.18 | 5.4 | 3.15 | 0.75 | 1.51 |
| 880 | F–Cs | 2.83 | 4.3 | 4.25 | 2.04 | 4.09 |
| 1010 | F–Cs | 2.83 | 4.3 | 4.45 | 2.06 | 4.13 |
| 1130 | F–Cs | 2.78 | 4.4 | 4.25 | 1.85 | 3.71 |
| 1010 | Br–Br | 4.48 | 2.1 | 5.85 | 4.26 | 4.26 |
| 1130 | Br–Br | 4.33 | 2.1 | 5.65 | 3.87 | 3.87 |
| 880 | Br–Rb | 3.43 | 2.0 | 4.85 | 2.07 | 2.07 |
| 1010 | Br–Rb | 3.43 | 2.1 | 5.15 | 2.43 | 2.43 |
| 1130 | Br–Rb | 3.53 | 2.0 | 4.85 | 1.85 | 1.85 |
| 880 | Br–Ag | 2.62 | 8.4 | 4.15 | 2.43 | 2.43 |
| 1010 | Br–Ag | 2.62 | 7.7 | 4.00 | 2.20 | 2.20 |
| 1130 | Br–Ag | 2.58 | 8.6 | 4.00 | 2.18 | 2.18 |
| 880 | Br–Cs | 3.62 | 2.3 | 5.10 | 2.62 | 2.62 |
| 1010 | Br–Cs | 3.62 | 2.3 | 5.10 | 2.44 | 2.44 |
| 1130 | Br–Cs | 3.73 | 2.1 | 5.25 | 2.54 | 2.54 |
| 1130 | Rb–Rb | 4.17 | 1.9 | 5.75 | 3.88 | 3.88 |
| 880 | Rb–Ag | 3.93 | 1.6 | 5.20 | 2.74 | 2.74 |
| 1010 | Rb–Ag | 4.08 | 1.6 | 5.50 | 3.23 | 3.23 |
| 1130 | Rb–Ag | 3.88 | 1.6 | 5.40 | 2.95 | 2.95 |
| 880 | Ag–Ag | 3.23 | 2.2 | 5.55 | 3.63 | 3.63 |
| 1010 | Ag–Ag | 3.23 | 2.1 | 5.20 | 2.98 | 2.98 |
| 1130 | Ag–Ag | 3.03 | 2.1 | 5.10 | 2.59 | 2.59 |
| 880 | Ag–Cs | 4.08 | 1.7 | 5.45 | 3.32 | 3.32 |
| 1010 | Ag–Cs | 3.93 | 1.6 | 5.70 | 3.47 | 3.47 |

## Diffusion

The mean squared displacement of F, in Å²:

| Time (ps) | 880 K | 1010 K | 1130 K |
| --- | --- | --- | --- |
| 0.1 | 0.53 | 0.63 | 0.70 |
| 0.2 | 0.87 | 1.10 | 1.25 |
| 0.3 | 1.17 | 1.50 | 1.74 |
| 0.4 | 1.47 | 1.90 | 2.23 |
| 0.7 | 2.26 | 3.02 | 3.64 |
| 1.2 | 3.43 | 4.80 | 5.87 |
| 1.9 | 4.94 | 7.20 | 8.89 |
| 3.1 | 7.47 | 11.18 | 14.13 |
| 5.0 | 11.39 | 17.36 | 22.49 |
| 7.5 | 16.52 | 25.80 | 33.15 |
| 10.0 | 21.93 | 34.13 | 44.22 |
| 12.5 | 27.39 | 42.57 | 55.41 |
| 15.0 | 32.58 | 51.09 | 67.44 |
| 17.5 | 37.89 | 59.51 | 78.36 |
| 20.0 | 42.95 | 68.04 | 91.11 |

The mean squared displacement of Br, in Å²:

| Time (ps) | 880 K | 1010 K | 1130 K |
| --- | --- | --- | --- |
| 0.1 | 0.21 | 0.25 | 0.28 |
| 0.2 | 0.57 | 0.66 | 0.76 |
| 0.3 | 0.90 | 1.08 | 1.27 |
| 0.4 | 1.19 | 1.46 | 1.75 |
| 0.7 | 1.87 | 2.42 | 3.04 |
| 1.2 | 2.80 | 3.83 | 4.95 |
| 1.9 | 3.97 | 5.57 | 7.38 |
| 3.1 | 5.83 | 8.32 | 11.50 |
| 5.0 | 8.70 | 12.82 | 17.48 |
| 7.5 | 12.54 | 18.44 | 25.39 |
| 10.0 | 16.37 | 23.83 | 32.65 |
| 12.5 | 20.07 | 29.22 | 39.64 |
| 15.0 | 23.98 | 35.71 | 46.47 |
| 17.5 | 27.34 | 42.21 | 52.69 |
| 20.0 | 31.22 | 48.44 | 58.97 |

The mean squared displacement of Rb, in Å²:

| Time (ps) | 880 K | 1010 K | 1130 K |
| --- | --- | --- | --- |
| 0.1 | 0.21 | 0.25 | 0.27 |
| 0.2 | 0.60 | 0.71 | 0.79 |
| 0.3 | 0.92 | 1.12 | 1.28 |
| 0.4 | 1.18 | 1.46 | 1.71 |
| 0.7 | 1.86 | 2.41 | 2.94 |
| 1.2 | 2.85 | 3.81 | 4.88 |
| 1.9 | 4.07 | 5.65 | 7.50 |
| 3.1 | 5.98 | 8.63 | 11.82 |
| 5.0 | 8.99 | 13.22 | 18.50 |
| 7.5 | 12.76 | 19.77 | 27.71 |
| 10.0 | 16.54 | 25.87 | 37.20 |
| 12.5 | 20.66 | 32.01 | 46.56 |
| 15.0 | 24.61 | 38.26 | 56.09 |
| 17.5 | 28.40 | 43.78 | 65.27 |
| 20.0 | 31.89 | 48.61 | 75.40 |

The mean squared displacement of Ag, in Å²:

| Time (ps) | 880 K | 1010 K | 1130 K |
| --- | --- | --- | --- |
| 0.1 | 0.17 | 0.20 | 0.21 |
| 0.2 | 0.52 | 0.61 | 0.67 |
| 0.3 | 0.91 | 1.08 | 1.20 |
| 0.4 | 1.27 | 1.53 | 1.70 |
| 0.7 | 2.13 | 2.68 | 3.04 |
| 1.2 | 3.27 | 4.41 | 5.04 |
| 1.9 | 4.73 | 6.62 | 7.71 |
| 3.1 | 7.15 | 10.20 | 12.36 |
| 5.0 | 10.96 | 15.84 | 19.37 |
| 7.5 | 16.17 | 23.25 | 28.82 |
| 10.0 | 21.39 | 30.27 | 38.34 |
| 12.5 | 26.36 | 37.24 | 46.66 |
| 15.0 | 31.74 | 43.67 | 54.65 |
| 17.5 | 36.92 | 50.72 | 62.50 |
| 20.0 | 42.38 | 58.44 | 70.48 |

The mean squared displacement of Cs, in Å²:

| Time (ps) | 880 K | 1010 K | 1130 K |
| --- | --- | --- | --- |
| 0.1 | 0.15 | 0.17 | 0.19 |
| 0.2 | 0.47 | 0.55 | 0.62 |
| 0.3 | 0.79 | 0.96 | 1.10 |
| 0.4 | 1.08 | 1.34 | 1.56 |
| 0.7 | 1.76 | 2.30 | 2.79 |
| 1.2 | 2.64 | 3.69 | 4.65 |
| 1.9 | 3.75 | 5.48 | 7.19 |
| 3.1 | 5.58 | 8.41 | 11.50 |
| 5.0 | 8.37 | 13.06 | 17.99 |
| 7.5 | 12.07 | 19.51 | 26.63 |
| 10.0 | 15.67 | 25.60 | 36.20 |
| 12.5 | 19.47 | 31.68 | 45.04 |
| 15.0 | 22.91 | 38.09 | 53.73 |
| 17.5 | 26.52 | 45.52 | 62.48 |
| 20.0 | 29.84 | 53.31 | 71.09 |

D is a sixth of the slope between a tenth and four tenths of the run, with an error from resampling the atoms. The table has it in 10⁻⁵ cm²/s, which is a tenth of an Å²/ps.

| Element | 880 K | 1010 K | 1130 K |
| --- | --- | --- | --- |
| F | 3.53 ± 0.22 | 5.63 ± 0.38 | 7.61 ± 0.46 |
| Br | 2.49 ± 0.25 | 3.96 ± 0.29 | 4.59 ± 0.36 |
| Rb | 2.57 ± 0.28 | 3.97 ± 0.27 | 6.30 ± 0.55 |
| Ag | 3.48 ± 0.31 | 4.67 ± 0.33 | 5.64 ± 0.43 |
| Cs | 2.39 ± 0.21 | 4.41 ± 0.49 | 5.92 ± 0.47 |

## Ionic conductivity

If the ions moved independently with their nominal charges, σ would be Σ N q² D / (V kT), which is 16.02 S/cm when q is in e, D in Å²/ps, V in Å³ and kT in eV. At 880 K that is 16.02 × (96 × 1² × 0.3526 + 48 × 1² × 0.2495 + 48 × 1² × 0.2572 + 48 × 1² × 0.3479 + 48 × 1² × 0.2394)/(9375 × 0.0758) = 1.95 S/cm. Ions that are bound in a complex move together and carry less. So the second value uses the growth of the squared total dipole, Σ q r, between 1 and 3 ps, in the place of 6 t Σ N q² D. Its error is from five blocks.

| T (K) | Independent (S/cm) | Dipole's growth over 6 t V (e²/Å ps) | Together (S/cm) |
| --- | --- | --- | --- |
| 880 | 1.95 ± 0.07 | 6.28e-3 ± 9.63e-4 | 1.33 ± 0.20 |
| 1010 | 2.53 ± 0.09 | 7.23e-3 ± 1.58e-3 | 1.33 ± 0.29 |
| 1130 | 2.88 ± 0.10 | 9.34e-3 ± 2.23e-3 | 1.54 ± 0.37 |

## Viscosity

The viscosity is V/kT times the integral of a shear stress's correlation with itself. Five independent shear stresses were followed, each in two halves of the run, and the error is the standard error of those ten. The table has the integral in mPa s against its upper limit.

| Limit (ps) | 880 K | 1010 K | 1130 K |
| --- | --- | --- | --- |
| 0.2 | 0.79 ± 0.06 | 0.78 ± 0.06 | 0.61 ± 0.02 |
| 0.4 | 1.05 ± 0.08 | 1.01 ± 0.09 | 0.77 ± 0.06 |
| 0.6 | 1.19 ± 0.11 | 1.10 ± 0.12 | 0.84 ± 0.08 |
| 0.8 | 1.28 ± 0.14 | 1.18 ± 0.14 | 0.90 ± 0.08 |
| 1.0 | 1.38 ± 0.18 | 1.18 ± 0.15 | 0.92 ± 0.10 |
| 1.2 | 1.48 ± 0.21 | 1.22 ± 0.18 | 0.93 ± 0.11 |
| 1.4 | 1.53 ± 0.22 | 1.27 ± 0.21 | 0.98 ± 0.12 |
| 1.6 | 1.57 ± 0.24 | 1.27 ± 0.23 | 1.04 ± 0.13 |
| 1.8 | 1.62 ± 0.25 | 1.23 ± 0.25 | 1.10 ± 0.13 |
| 2.0 | 1.71 ± 0.25 | 1.21 ± 0.27 | 1.10 ± 0.14 |
| 2.2 | 1.75 ± 0.25 | 1.21 ± 0.29 | 1.11 ± 0.14 |
| 2.4 | 1.79 ± 0.26 | 1.26 ± 0.32 | 1.13 ± 0.14 |
| 2.6 | 1.85 ± 0.29 | 1.29 ± 0.35 | 1.12 ± 0.15 |
| 2.8 | 1.88 ± 0.31 | 1.38 ± 0.38 | 1.09 ± 0.16 |
| 3.0 | 1.93 ± 0.32 | 1.45 ± 0.41 | 1.03 ± 0.16 |
| 3.2 | 2.01 ± 0.31 | 1.55 ± 0.44 | 0.97 ± 0.16 |
| 3.4 | 2.08 ± 0.31 | 1.63 ± 0.47 | 0.95 ± 0.17 |
| 3.6 | 2.13 ± 0.32 | 1.69 ± 0.49 | 0.91 ± 0.18 |
| 3.8 | 2.18 ± 0.33 | 1.72 ± 0.49 | 0.88 ± 0.18 |
| 4.0 | 2.19 ± 0.36 | 1.79 ± 0.51 | 0.86 ± 0.17 |

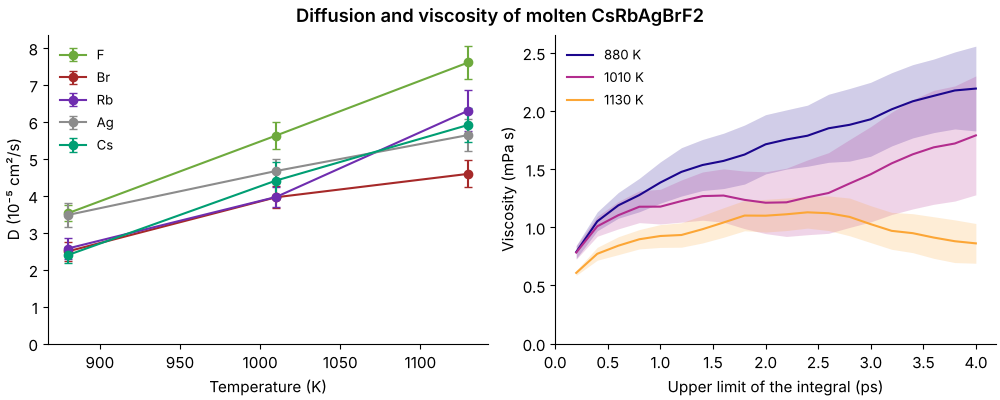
Each element's diffusion coefficient in molten CsRbAgBrF2 against temperature (left), and the Green–Kubo integral of its shear stress with its standard error (right). Its noise grows with the limit, so a viscosity is read from the first stretch that rises by under 15%, if there is one, and leaves out any later drift.

Noise grows with the limit, so the value taken is the mean over the first stretch, from 0.6, 1, 1.4 or 2 ps to twice that, in which the integral rises by under 15%. Half that stretch's change is added to its error in quadrature. Failing such a stretch the last is used, and gives only a lower limit if the rise is larger than the error. At 880 K it is over 1.95 ± 0.39 mPa s, from 2 to 4 ps. At 1010 K it is 1.17 ± 0.16 mPa s, from 0.6 to 1.2 ps. At 1130 K it is 0.90 ± 0.10 mPa s, from 0.6 to 1.2 ps.
